# The orderings of Si3SnGeO9 on framework F2

The nominal charges in Si3SnGeO9 are Si +4, Sn +2, Ge +4 and O -2. This lists ways in which its elements can be arranged on one framework, each relaxed, atoms and cell together. These energies come from a learned interatomic potential, not from DFT, and are for static structures at zero pressure.

Framework F2 was taken from state S44. In its cell of 56 atoms, Si and Ge share sites, which gives 1820 arrangements. With the shared sites taken as alike it has space group P-1, and 4 symmetry operations map the cell on itself. Symmetry leaves 476 distinct ones, and all were relaxed.

The mean cell, in Å and degrees: a 9.591, b 9.829, c 11.148, α 88.1, β 110.9, γ 118.7
Its other atoms, in fractional coordinates:
Sn 0.310 0.850 0.014
Sn 0.683 0.648 0.986
Sn 0.309 0.349 0.013
Sn 0.686 0.147 0.985
O 0.591 0.965 0.105
O 0.319 0.018 0.124
O 0.822 0.308 0.536
O 0.174 0.192 0.465
O 0.240 0.182 0.249
O 0.714 0.310 0.278
O 0.731 0.063 0.368
O 0.159 0.391 0.295
O 0.284 0.191 0.723
O 0.757 0.318 0.752
O 0.266 0.437 0.633
O 0.833 0.107 0.704
O 0.489 0.120 0.385
O 0.921 0.088 0.229
O 0.507 0.381 0.615
O 0.074 0.407 0.770
O 0.403 0.531 0.894
O 0.677 0.481 0.878
O 0.590 0.467 0.105
O 0.315 0.516 0.122
O 0.819 0.804 0.535
O 0.172 0.690 0.464
O 0.239 0.681 0.248
O 0.715 0.809 0.279
O 0.730 0.563 0.367
O 0.158 0.891 0.294
O 0.278 0.687 0.723
O 0.759 0.820 0.751
O 0.268 0.937 0.632
O 0.839 0.611 0.708
O 0.490 0.620 0.382
O 0.919 0.588 0.228
O 0.507 0.875 0.616
O 0.075 0.911 0.768
O 0.405 0.032 0.895
O 0.676 0.980 0.874
The shared sites:
1 0.870 0.285 0.689
2 0.310 0.300 0.608
3 0.125 0.213 0.311
4 0.687 0.200 0.392
5 0.301 0.048 0.258
6 0.737 0.980 0.246
7 0.695 0.452 0.743
8 0.257 0.517 0.754
9 0.871 0.786 0.688
10 0.309 0.797 0.609
11 0.124 0.713 0.311
12 0.687 0.699 0.391
13 0.301 0.548 0.257
14 0.736 0.481 0.246
15 0.694 0.950 0.741
16 0.260 0.019 0.753

Each line gives the elements on the shared sites in that order, the space group before relaxing if it isn't P1, the number of arrangements that symmetry makes the same as this one, the relaxed volume in Å³/atom, and the energy in meV per atom above the lowest state of Si3SnGeO9 that the search found. These are the 100 lowest of the 476, in no order.

Si Si Si Si Ge Ge Ge Ge Si Si Si Si Si Si Si Si, P-1, ×2, 15.14, +2.4
Si Si Si Si Si Ge Si Ge Si Si Si Si Si Ge Si Ge, P-1, ×1, 15.18, +1.9
Si Si Si Si Si Si Si Si Ge Si Ge Si Ge Si Ge Si, P-1, ×2, 15.15, +3.0
Si Ge Si Ge Si Ge Si Si Si Si Si Si Si Ge Si Si, ×4, 15.14, +2.5
Si Si Si Ge Si Ge Si Si Si Si Si Si Ge Ge Si Si, ×4, 15.17, +2.4
Si Si Si Si Si Ge Si Si Si Si Si Si Si Ge Ge Ge, ×4, 15.17, +2.5
Si Si Si Si Ge Ge Ge Si Si Si Si Si Si Si Ge Si, ×4, 15.15, +2.2
Si Ge Si Ge Si Ge Si Ge Si Si Si Si Si Si Si Si, P-1, ×2, 15.15, +2.4
Si Si Si Ge Ge Si Ge Si Si Si Si Si Si Si Ge Si, ×4, 15.14, +2.4
Si Si Si Si Si Si Si Ge Ge Si Si Si Si Si Ge Ge, ×4, 15.17, +2.6
Si Si Si Si Si Ge Si Ge Si Si Si Si Si Si Ge Ge, ×4, 15.16, +2.8
Si Ge Si Si Si Si Si Si Si Ge Si Si Ge Si Ge Si, ×4, 15.11, +2.7
Si Ge Si Ge Si Ge Si Si Si Si Si Si Si Si Ge Si, ×4, 15.12, +2.9
Si Si Si Ge Si Ge Si Si Si Si Si Si Ge Si Ge Si, ×4, 15.14, +3.0
Si Si Si Si Si Si Ge Si Ge Si Si Si Ge Si Ge Si, ×4, 15.18, +2.0
Si Ge Si Si Si Si Ge Si Ge Si Si Si Si Si Ge Si, ×4, 15.15, +2.9
Si Ge Si Si Ge Si Si Si Si Si Si Si Ge Si Ge Si, ×4, 15.13, +2.2
Si Ge Si Si Si Ge Ge Ge Si Si Si Si Si Si Si Si, ×4, 15.16, +2.8
Si Si Si Ge Ge Ge Si Si Si Si Si Si Si Ge Si Si, ×4, 15.18, +2.5
Ge Si Si Ge Si Si Ge Si Si Si Si Si Si Si Ge Si, ×4, 15.16, +2.5
Si Ge Si Si Si Ge Ge Si Si Si Si Si Si Si Ge Si, ×4, 15.14, +2.7
Si Si Si Si Si Ge Ge Si Si Si Si Si Ge Si Ge Si, ×4, 15.17, +2.5
Si Ge Si Ge Si Si Ge Si Si Si Si Si Si Si Ge Si, ×4, 15.12, +2.7
Ge Si Ge Si Si Si Si Si Si Si Si Si Ge Si Ge Si, P-1, ×2, 15.19, +2.9
Si Si Si Si Si Ge Ge Si Si Ge Si Si Si Si Ge Si, ×4, 15.15, +3.0
Si Ge Si Si Si Ge Ge Si Si Si Si Si Si Ge Si Si, ×4, 15.16, +2.7
Ge Si Si Si Si Si Ge Si Ge Si Si Si Si Si Ge Si, ×2, 15.22, +2.1
Ge Si Si Si Ge Si Si Si Si Si Si Si Ge Si Ge Si, ×4, 15.18, +2.2
Ge Si Si Si Si Ge Ge Si Si Si Si Si Si Si Ge Si, ×4, 15.19, +2.6
Si Si Si Ge Ge Ge Si Si Si Si Si Si Si Si Ge Si, ×4, 15.16, +2.9
Si Ge Si Si Ge Si Si Si Si Ge Si Si Si Si Ge Si, ×4, 15.13, +2.8
Si Ge Si Si Ge Ge Si Si Si Si Si Si Si Ge Si Si, ×4, 15.14, +2.7
Si Si Si Si Ge Ge Si Si Si Si Si Si Ge Ge Si Si, ×2, 15.18, +2.1
Ge Si Si Si Si Si Ge Si Si Si Si Si Ge Si Ge Si, ×4, 15.18, +2.1
Ge Si Si Si Ge Si Si Si Ge Si Si Si Si Si Ge Si, ×4, 15.20, +3.0
Ge Ge Si Si Si Si Ge Si Si Si Si Si Si Si Ge Si, ×4, 15.18, +2.8
Si Si Si Ge Si Si Ge Si Ge Si Si Si Si Si Ge Si, ×4, 15.15, +2.7
Si Ge Ge Si Si Ge Si Si Si Si Si Si Si Ge Si Si, ×4, 15.15, +2.9
Si Si Si Si Si Ge Ge Si Si Si Ge Si Si Ge Si Si, ×4, 15.18, +2.8
Si Si Si Ge Si Ge Ge Si Si Si Si Si Si Si Ge Si, ×4, 15.16, +2.5
Si Ge Si Si Si Si Ge Si Si Ge Si Si Si Si Ge Si, ×2, 15.14, +2.3
Ge Si Si Si Ge Ge Si Si Si Si Si Si Si Si Ge Si, ×4, 15.17, +3.0
Si Si Si Ge Si Ge Ge Si Si Si Si Si Si Ge Si Si, ×4, 15.18, +2.4
Si Si Si Si Si Si Ge Si Ge Si Ge Si Si Si Ge Si, ×4, 15.19, +2.8
Si Si Si Si Ge Si Si Si Ge Si Si Si Ge Si Ge Si, ×4, 15.15, +2.4
Si Ge Si Si Si Si Ge Si Si Si Si Si Ge Si Ge Si, ×4, 15.14, +2.3
Si Ge Si Si Ge Ge Si Ge Si Si Si Si Si Si Si Si, ×4, 15.14, +2.8
Si Ge Si Si Ge Ge Si Si Si Si Si Si Si Si Ge Si, ×4, 15.12, +3.0
Si Si Si Si Ge Ge Si Si Si Si Si Si Ge Si Ge Si, ×4, 15.16, +2.4
Si Si Si Si Si Ge Ge Si Ge Si Si Si Si Si Ge Si, ×4, 15.19, +2.9
Si Ge Si Ge Si Si Si Si Si Ge Si Ge Si Si Si Si, P-1, ×1, 15.07, +2.9
Si Si Si Si Si Ge Ge Si Si Si Ge Si Si Si Ge Si, ×4, 15.17, +2.8
Ge Si Si Si Si Si Si Si Ge Si Si Si Ge Si Ge Si, ×4, 15.19, +2.8
Si Ge Si Si Si Ge Si Si Si Si Si Si Ge Ge Si Si, ×4, 15.15, +2.7
Si Ge Si Ge Si Si Si Si Si Si Si Si Ge Si Ge Si, P-1, ×2, 15.08, +2.8
Si Ge Si Si Si Ge Si Ge Si Ge Si Si Si Si Si Si, ×4, 15.14, +2.8
Ge Si Si Ge Si Si Si Si Si Si Si Si Ge Si Ge Si, ×4, 15.15, +2.9
Ge Si Si Si Si Si Si Ge Si Si Si Si Si Si Ge Ge, ×4, 15.18, +2.5
Si Ge Si Si Ge Si Ge Si Si Si Si Si Si Si Ge Si, ×4, 15.13, +2.3
Si Si Si Si Ge Si Ge Si Si Si Si Si Ge Si Ge Si, P-1, ×1, 15.16, +1.3
Si Ge Si Si Si Ge Si Si Si Ge Si Si Si Ge Si Si, ×2, 15.15, +2.2
Si Si Si Si Si Ge Ge Ge Si Si Si Si Si Si Ge Si, ×4, 15.16, +2.7
Si Si Si Ge Si Ge Si Si Si Si Si Ge Si Ge Si Si, ×2, 15.17, +2.1
Ge Si Si Si Si Si Ge Si Si Si Si Si Si Si Ge Ge, ×4, 15.18, +2.5
Si Si Si Si Si Ge Ge Si Si Si Si Si Si Ge Ge Si, ×2, 15.19, +1.8
Si Ge Si Si Si Si Ge Si Si Si Si Si Si Si Ge Ge, ×4, 15.15, +3.0
Si Si Si Ge Ge Ge Si Si Si Si Si Si Ge Si Si Si, ×4, 15.16, +2.5
Ge Si Si Si Si Si Si Ge Ge Si Si Si Si Si Si Ge, ×2, 15.18, +2.7
Si Ge Si Ge Si Ge Si Si Si Ge Si Si Si Si Si Si, ×4, 15.11, +2.9
Si Si Si Ge Si Ge Si Si Si Si Si Si Si Ge Ge Si, ×4, 15.17, +2.4
Si Si Si Si Si Ge Ge Si Si Si Si Ge Si Si Ge Si, ×4, 15.15, +3.0
Si Ge Si Si Si Ge Si Si Si Si Si Si Si Ge Si Ge, ×4, 15.16, +2.9
Si Si Si Si Si Ge Si Si Si Si Si Si Ge Ge Si Ge, ×4, 15.17, +2.8
Ge Si Si Si Si Si Si Si Ge Si Si Si Si Si Ge Ge, ×4, 15.19, +2.9
Si Si Si Si Ge Ge Ge Si Si Si Si Si Ge Si Si Si, ×4, 15.16, +2.4
Si Si Si Si Si Ge Si Si Si Si Ge Si Si Ge Ge Si, ×4, 15.18, +2.7
Si Si Si Si Ge Ge Ge Si Si Ge Si Si Si Si Si Si, ×4, 15.11, +3.0
Si Si Si Si Si Ge Si Si Si Ge Si Si Si Ge Si Ge, ×4, 15.18, +2.5
Si Si Si Ge Si Si Ge Si Si Si Si Ge Si Si Ge Si, ×2, 15.12, +2.3
Si Ge Si Si Si Si Si Ge Ge Si Si Si Si Si Si Ge, ×4, 15.16, +3.0
Si Si Si Si Si Si Si Si Ge Si Si Si Ge Si Ge Ge, ×4, 15.16, +2.9
Ge Si Si Si Ge Ge Ge Si Si Si Si Si Si Si Si Si, ×4, 15.16, +2.9
Si Ge Si Si Si Ge Si Ge Si Si Si Si Si Si Si Ge, ×4, 15.16, +2.5
Si Ge Si Si Si Ge Si Si Si Si Si Si Si Ge Ge Si, ×4, 15.14, +2.5
Si Si Si Si Si Ge Si Si Si Si Si Si Ge Ge Ge Si, ×4, 15.17, +2.3
Si Si Si Ge Si Ge Si Si Si Si Si Si Si Ge Si Ge, ×4, 15.17, +2.8
Si Si Si Ge Ge Ge Ge Si Si Si Si Si Si Si Si Si, ×4, 15.16, +2.7
Si Ge Si Si Si Si Si Si Si Ge Si Si Si Si Ge Ge, ×4, 15.14, +2.8
Si Ge Si Si Si Ge Si Ge Si Si Si Si Si Si Ge Si, ×4, 15.15, +3.0
Ge Si Si Si Si Ge Si Si Si Si Si Si Si Ge Ge Si, ×4, 15.20, +2.8
Ge Ge Si Si Si Si Si Ge Si Si Si Si Si Si Si Ge, ×4, 15.19, +3.0
Ge Si Si Si Si Si Si Si Si Si Si Si Ge Si Ge Ge, ×4, 15.18, +2.7
Si Si Si Si Ge Ge Si Si Si Si Si Si Si Ge Ge Si, ×4, 15.17, +2.4
Si Ge Si Si Si Ge Si Si Si Si Si Ge Si Ge Si Si, ×4, 15.14, +2.7
Si Si Si Si Ge Ge Si Si Si Ge Si Si Ge Si Si Si, ×4, 15.13, +3.0
Si Ge Si Si Ge Ge Si Si Si Ge Si Si Si Si Si Si, ×4, 15.11, +3.0
Si Si Si Si Si Si Ge Si Ge Si Si Si Si Si Ge Ge, ×4, 15.19, +2.6
Si Ge Si Si Ge Ge Si Si Si Si Si Si Ge Si Si Si, ×4, 15.13, +2.9
Ge Si Si Si Ge Si Si Si Si Si Si Si Si Si Ge Ge, ×4, 15.18, +2.8
Si Si Si Si Si Ge Ge Si Si Si Si Si Si Ge Si Ge, ×4, 15.18, +2.9

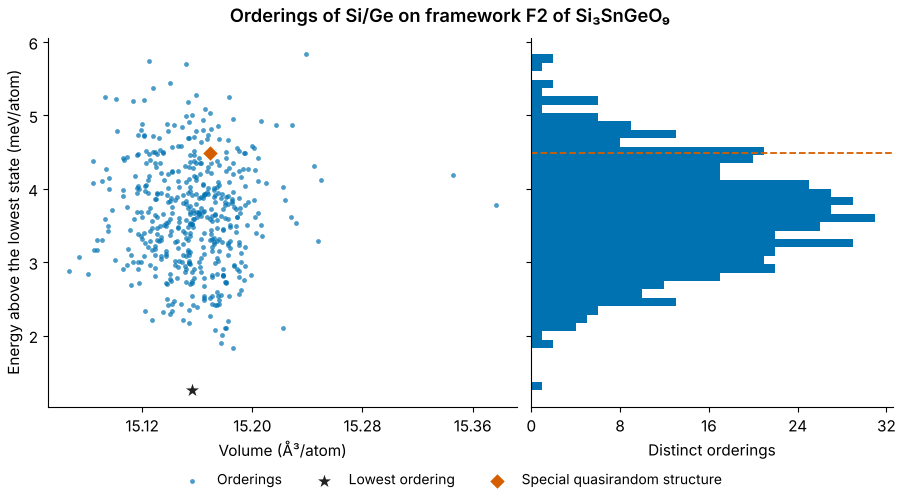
The 476 distinct orderings of Si/Ge in the 56-atom cell of framework F2 lie from +1.3 to +5.8 meV/atom once relaxed. The special quasirandom structure lies at +4.5. The mean over all arrangements is +3.7.
